# Charges and bonding: LiPa2Cr6CuO24, polymorph S134

The nominal charges in LiPa2Cr6CuO24 are Li +1, Pa +5, Cr +6, Cu +1 and O -2.

It is one ordered structure, in space group P1.

Bader's analysis divides space at the surfaces across which the electron density has no gradient, so that each nucleus has a basin. The basins were found in the density of all electrons, rebuilt from the projector-augmented waves, with the weights of Yu and Trinkle in critic2. The smooth valence density was then added up in them, since a grid can't resolve the cusps at the nuclei.

The cell has 34 atoms, and these vectors in Å, which fix the axes x, y and z and all fractional coordinates: a₁ = (5.7643, -0.2973, -0.2788); a₂ = (1.5261, 8.5942, -0.4937); a₃ = (0.1728, 3.7016, 8.7791). The density is that of r²SCAN+rVV10 in VASP at 600 eV, on a 3×2×2 mesh of k-points, and is tabulated on a grid of 100×150×160 points.

```
       N       E                     dE             d eps       ncg     rms          rms(c)
DAV:   1    -0.480622070505E+03   -0.48062E+03   -0.76801E+00  5048   0.319E+01    0.105E+01
DAV:   2    -0.480039476128E+03    0.58259E+00   -0.48145E+00  5048   0.348E+01    0.840E+00
DAV:   3    -0.479790139245E+03    0.24934E+00   -0.14506E+00  4896   0.154E+01    0.473E+00
DAV:   4    -0.479724806313E+03    0.65333E-01   -0.15624E-01  5280   0.422E+00    0.311E+00
DAV:   5    -0.479709784178E+03    0.15022E-01   -0.12905E-01  5056   0.287E+00    0.172E+00
DAV:   6    -0.479704504340E+03    0.52798E-02   -0.53455E-02  4800   0.218E+00    0.736E-01
DAV:   7    -0.479705962004E+03   -0.14577E-02   -0.14824E-02  5376   0.833E-01    0.582E-01
DAV:   8    -0.479705736133E+03    0.22587E-03   -0.26026E-03  5192   0.391E-01    0.398E-01
DAV:   9    -0.479705797851E+03   -0.61718E-04   -0.15071E-03  5344   0.332E-01    0.163E-01
DAV:  10    -0.479705925331E+03   -0.12748E-03   -0.54532E-04  4760   0.264E-01    0.540E-02
DAV:  11    -0.479705947686E+03   -0.22355E-04   -0.17219E-04  4464   0.133E-01    0.391E-02
DAV:  12    -0.479705959450E+03   -0.11764E-04   -0.39014E-05  3096   0.631E-02    0.198E-02
DAV:  13    -0.479705971665E+03   -0.12215E-04   -0.14564E-05  2432   0.557E-02    0.154E-02
DAV:  14    -0.479705975170E+03   -0.35051E-05   -0.11384E-05  2432   0.439E-02
   1 F= -.47970598E+03 E0= -.47970598E+03  d E =-.498368E-14
```

This is critic2's table, with the atoms in order of atomic number. Volumes are in bohr³, each of 0.14818 Å³. The last column has the valence electrons in each basin, and the columns cp, ncp and mult, which label the sites, aren't used. Nor are Pop and Lap, the sums of the whole density and its Laplacian, which the cusps spoil.

```
* Integrated atomic properties
# Integrable properties 1 to 4
# Id   cp   ncp   Name  Z   mult     Volume            Pop             Lap          electrons
  1    1    1      Li   3   --   2.15855528E+01  2.08636016E+00  3.91444986E-03  2.08601649E+00
  2    2    2      O    8   --   9.89421171E+01  8.89365815E+00 -2.19693108E-02  6.88156531E+00
  3    3    3      O    8   --   1.08059863E+02  8.76688379E+00 -5.94929017E-01  6.77327550E+00
  4    4    4      O    8   --   9.79752437E+01  8.78581806E+00  5.39787506E-02  6.79086365E+00
  5    5    5      O    8   --   9.83500934E+01  8.92902900E+00 -2.21515291E-01  6.90646421E+00
  6    6    6      O    8   --   1.02116017E+02  8.74838981E+00 -6.66453611E-02  6.75869572E+00
  7    7    7      O    8   --   9.58445230E+01  8.80265582E+00  1.22547377E-01  6.78063413E+00
  8    8    8      O    8   --   9.37076542E+01  8.83330726E+00  5.22170963E-03  6.83534302E+00
  9    9    9      O    8   --   9.46058515E+01  8.84268639E+00  2.78118855E-01  6.84418008E+00
  10   10   10     O    8   --   1.06164373E+02  8.92552492E+00 -5.79738621E-01  6.92665907E+00
  11   11   11     O    8   --   9.71157784E+01  8.93414859E+00 -1.51955132E+00  6.93089966E+00
  12   12   12     O    8   --   9.65307532E+01  8.94240954E+00  3.00555636E-02  6.93916780E+00
  13   13   13     O    8   --   1.05610677E+02  8.92542712E+00 -1.28561754E+00  6.92349081E+00
  14   14   14     O    8   --   9.82578581E+01  8.93155713E+00  6.95114781E-02  6.96000709E+00
  15   15   15     O    8   --   1.03528044E+02  8.85592933E+00 -1.04525183E-01  6.82624124E+00
  16   16   16     O    8   --   9.99629229E+01  8.88009701E+00  5.47281605E-01  6.89495466E+00
  17   17   17     O    8   --   1.05246627E+02  8.93882514E+00  2.48059554E-01  6.95698373E+00
  18   18   18     O    8   --   1.07600920E+02  8.93156479E+00 -6.12828468E-01  6.95054768E+00
  19   19   19     O    8   --   1.01394342E+02  8.94415567E+00 -2.04530750E-01  6.95066251E+00
  20   20   20     O    8   --   9.88624371E+01  9.00252701E+00  2.79301310E-01  6.95062575E+00
  21   21   21     O    8   --   1.01201180E+02  8.95742798E+00  6.55566626E-01  6.95020626E+00
  22   22   22     O    8   --   1.04455780E+02  8.92635961E+00  1.98254574E-01  6.94849644E+00
  23   23   23     O    8   --   1.06771693E+02  8.93260396E+00 -2.65354277E-01  6.95314655E+00
  24   24   24     O    8   --   1.12174046E+02  8.80328573E+00 -9.73930549E-03  6.80354571E+00
  25   25   25     O    8   --   1.00610773E+02  8.88909015E+00  3.19973530E-02  6.89800039E+00
  26   26   26     Cr   24  --   4.95645595E+01  2.19975806E+01  1.74561838E+00  1.18258183E+01
  27   27   27     Cr   24  --   5.02729338E+01  2.14869299E+01  9.10470598E-02  1.18453242E+01
  28   28   28     Cr   24  --   5.04730610E+01  2.11249143E+01  1.72707443E+00  1.18278980E+01
  29   29   29     Cr   24  --   4.93028135E+01  2.09401544E+01  5.47611169E-02  1.18201024E+01
  30   30   30     Cr   24  --   4.98397603E+01  2.13540139E+01 -1.00281788E-01  1.18368270E+01
  31   31   31     Cr   24  --   5.09270736E+01  2.10480695E+01  3.78895003E-01  1.18363007E+01
  32   32   32     Cu   29  --   6.85858203E+01  2.68930410E+01 -1.73712167E-01  9.86509976E+00
  33   33   33     Pa   91  --   9.96864714E+01  8.42146439E+01 -5.69154637E-01  9.86062797E+00
  34   34   34     Pa   91  --   9.99318208E+01  8.45980054E+01 -1.91112151E-01  9.86132928E+00
------------------------------------------------------------------------------------------------
  Sum                            3.02525943E+03  5.39067075E+02 -4.82691664E-12  2.68000001E+02
```

critic2 took 8.6 s, reading the grids included, with 16 threads (AMD EPYC).

The basins hold 268.000 of the cell's 268 valence electrons, and fill 448.30 of its 448.30 Å³. An atom's charge is the valence count that the calculation gives it, less the electrons N in its basin. Its radius is that of a sphere of the basin's volume.

| Site | Atoms | Fractional position | Valence | N | Charge (e) | Volume (Å³) | Radius (Å) |
| --- | --- | --- | --- | --- | --- | --- | --- |
| Li | 1 | 0.807 0.079 0.975 | 3 | 2.086 | +0.914 | 3.20 | 0.91 |
| Pa1 | 1 | 0.195 0.341 0.338 | 13 | 9.861 | +3.139 | 14.77 | 1.52 |
| Pa2 | 1 | 0.881 0.666 0.672 | 13 | 9.861 | +3.139 | 14.81 | 1.52 |
| Cr1 | 1 | 0.724 0.300 0.631 | 14 | 11.826 | +2.174 | 7.34 | 1.21 |
| Cr2 | 1 | 0.349 0.705 0.379 | 14 | 11.845 | +2.155 | 7.45 | 1.21 |
| Cr3 | 1 | 0.264 0.317 0.958 | 14 | 11.828 | +2.172 | 7.48 | 1.21 |
| Cr4 | 1 | 0.765 0.070 0.315 | 14 | 11.820 | +2.180 | 7.31 | 1.20 |
| Cr5 | 1 | 0.311 0.936 0.696 | 14 | 11.837 | +2.163 | 7.39 | 1.21 |
| Cr6 | 1 | 0.817 0.689 0.053 | 14 | 11.836 | +2.164 | 7.55 | 1.22 |
| Cu | 1 | 0.283 0.934 0.035 | 11 | 9.865 | +1.135 | 10.16 | 1.34 |
| O1 | 1 | 0.977 0.835 0.019 | 6 | 6.882 | -0.882 | 14.66 | 1.52 |
| O2 | 1 | 0.794 0.121 0.751 | 6 | 6.773 | -0.773 | 16.01 | 1.56 |
| O3 | 1 | 0.281 0.883 0.252 | 6 | 6.791 | -0.791 | 14.52 | 1.51 |
| O4 | 1 | 0.112 0.165 0.994 | 6 | 6.907 | -0.907 | 14.57 | 1.52 |
| O5 | 1 | 0.741 0.977 0.198 | 6 | 6.759 | -0.759 | 15.13 | 1.53 |
| O6 | 1 | 0.329 0.025 0.818 | 6 | 6.781 | -0.781 | 14.20 | 1.50 |
| O7 | 1 | 0.835 0.939 0.482 | 6 | 6.835 | -0.835 | 13.89 | 1.49 |
| O8 | 1 | 0.238 0.070 0.530 | 6 | 6.844 | -0.844 | 14.02 | 1.50 |
| O9 | 1 | 0.836 0.605 0.919 | 6 | 6.927 | -0.927 | 15.73 | 1.55 |
| O10 | 1 | 0.719 0.439 0.717 | 6 | 6.931 | -0.931 | 14.39 | 1.51 |
| O11 | 1 | 0.360 0.563 0.295 | 6 | 6.939 | -0.939 | 14.30 | 1.51 |
| O12 | 1 | 0.238 0.401 0.091 | 6 | 6.923 | -0.923 | 15.65 | 1.55 |
| O13 | 1 | 0.105 0.811 0.741 | 6 | 6.960 | -0.960 | 14.56 | 1.51 |
| O14 | 1 | 0.547 0.767 0.051 | 6 | 6.826 | -0.826 | 15.34 | 1.54 |
| O15 | 1 | 0.463 0.316 0.548 | 6 | 6.895 | -0.895 | 14.81 | 1.52 |
| O16 | 1 | 0.142 0.669 0.497 | 6 | 6.957 | -0.957 | 15.60 | 1.55 |
| O17 | 1 | 0.173 0.461 0.790 | 6 | 6.950 | -0.950 | 15.94 | 1.56 |
| O18 | 1 | 0.514 0.188 0.312 | 6 | 6.951 | -0.951 | 15.03 | 1.53 |
| O19 | 1 | 0.971 0.193 0.268 | 6 | 6.951 | -0.951 | 14.65 | 1.52 |
| O20 | 1 | 0.563 0.819 0.699 | 6 | 6.950 | -0.950 | 15.00 | 1.53 |
| O21 | 1 | 0.924 0.338 0.509 | 6 | 6.949 | -0.949 | 15.48 | 1.55 |
| O22 | 1 | 0.903 0.543 0.221 | 6 | 6.953 | -0.953 | 15.82 | 1.56 |
| O23 | 1 | 0.533 0.247 0.961 | 6 | 6.803 | -0.803 | 16.62 | 1.58 |
| O24 | 1 | 0.607 0.692 0.465 | 6 | 6.898 | -0.898 | 14.91 | 1.53 |

For an error bar the charges were found again in r²SCAN with lighter settings: 500 eV, a 3×2×2 mesh, a grid of 80×128×144 points and no rVV10.

```
* Integrated atomic properties
# Integrable properties 1 to 4
# Id   cp   ncp   Name  Z   mult     Volume            Pop             Lap          electrons
  1    1    1      Li   3   --   2.17381165E+01  2.08548625E+00 -2.01985070E-01  2.08648763E+00
  2    2    2      O    8   --   9.86594341E+01  8.89618996E+00  3.46586936E-01  6.87638861E+00
  3    3    3      O    8   --   1.07936667E+02  8.71954206E+00 -1.55912542E+00  6.76808685E+00
  4    4    4      O    8   --   9.79783717E+01  8.75642751E+00 -4.63178397E+00  6.78615456E+00
  5    5    5      O    8   --   9.80893840E+01  9.06141834E+00  3.09497875E-01  6.90147380E+00
  6    6    6      O    8   --   1.02140536E+02  8.72667918E+00  2.24394597E+00  6.75408921E+00
  7    7    7      O    8   --   9.60587852E+01  8.75792375E+00  9.22859071E-01  6.77730892E+00
  8    8    8      O    8   --   9.38640000E+01  8.82789167E+00  1.56103355E+00  6.83134100E+00
  9    9    9      O    8   --   9.47880037E+01  8.90075471E+00  4.64895970E+00  6.84043531E+00
  10   10   10     O    8   --   1.06645048E+02  8.91114840E+00  3.89007510E-01  6.92497267E+00
  11   11   11     O    8   --   9.71327896E+01  8.89238190E+00 -5.67307237E-01  6.92667608E+00
  12   12   12     O    8   --   9.65308946E+01  8.93098236E+00 -6.13010438E-01  6.93513218E+00
  13   13   13     O    8   --   1.06453708E+02  8.93732868E+00  1.37306700E+00  6.92198963E+00
  14   14   14     O    8   --   9.78950606E+01  8.91137250E+00 -3.49063928E-01  6.95430200E+00
  15   15   15     O    8   --   1.02915362E+02  8.81659720E+00  1.05571887E-01  6.81997974E+00
  16   16   16     O    8   --   9.98686003E+01  8.91420704E+00 -6.63744001E-01  6.89146880E+00
  17   17   17     O    8   --   1.05047877E+02  8.90972513E+00 -7.24906578E-01  6.95275187E+00
  18   18   18     O    8   --   1.07534048E+02  9.02570794E+00  5.01221614E-01  6.94539292E+00
  19   19   19     O    8   --   1.00754500E+02  9.06944788E+00  7.68392095E-01  6.94400456E+00
  20   20   20     O    8   --   9.86102004E+01  8.90606708E+00 -1.76234992E-01  6.94505966E+00
  21   21   21     O    8   --   1.00556238E+02  8.96412405E+00  8.37827633E-01  6.94362888E+00
  22   22   22     O    8   --   1.04323617E+02  8.96138326E+00 -6.44070848E-01  6.94441079E+00
  23   23   23     O    8   --   1.06682252E+02  8.91614677E+00  6.81848290E-01  6.94792623E+00
  24   24   24     O    8   --   1.11566440E+02  8.75276301E+00  3.69014838E-01  6.79780291E+00
  25   25   25     O    8   --   1.00509655E+02  8.85254537E+00 -2.52961509E-01  6.89436860E+00
  26   26   26     Cr   24  --   4.99234095E+01  2.18780914E+01  7.37729789E-01  1.18434450E+01
  27   27   27     Cr   24  --   5.06154453E+01  2.24775462E+01  5.60101004E-01  1.18628553E+01
  28   28   28     Cr   24  --   5.09095198E+01  2.21944792E+01 -1.83691161E+00  1.18459825E+01
  29   29   29     Cr   24  --   4.96613464E+01  2.19838618E+01 -2.38875542E+00  1.18390058E+01
  30   30   30     Cr   24  --   5.01813542E+01  2.36386435E+01 -1.13312089E+00  1.18555373E+01
  31   31   31     Cr   24  --   5.13190403E+01  2.09378819E+01 -1.01256757E+00  1.18538333E+01
  32   32   32     Cu   29  --   6.85100033E+01  2.66729996E+01  6.73978277E-02  9.86510789E+00
  33   33   33     Pa   91  --   9.97790985E+01  8.06378473E+01 -1.79021938E-01  9.86080105E+00
  34   34   34     Pa   91  --   1.00080627E+02  8.21266428E+01  5.10508838E-01  9.86180064E+00
------------------------------------------------------------------------------------------------
  Sum                            3.02525943E+03  5.37952236E+02 -4.97302199E-12  2.68000002E+02
```

critic2 took 5.5 s, reading the grids included, with 16 threads (AMD EPYC).

Then they were found with those settings in the hybrid HSE06.

```
       N       E                     dE             d eps       ncg     rms          rms(c)
DAV:   1    -0.345793368316E+03   -0.34579E+03   -0.65060E+00  5008   0.343E+01    0.119E+01
DAV:   2    -0.345161110120E+03    0.63226E+00   -0.31298E+00  4860   0.283E+01    0.938E+00
DAV:   3    -0.345372490761E+03   -0.21138E+00   -0.88941E-01  5428   0.668E+00    0.984E+00
DAV:   4    -0.345301419638E+03    0.71071E-01   -0.26631E-01  5304   0.842E+00    0.850E+00
DAV:   5    -0.345305459843E+03   -0.40402E-02   -0.10396E-01  4748   0.385E+00    0.654E+00
DAV:   6    -0.345301553974E+03    0.39059E-02   -0.40754E-02  4744   0.256E+00    0.494E+00
DAV:   7    -0.345298993593E+03    0.25604E-02   -0.18025E-02  4096   0.173E+00    0.367E+00
DAV:   8    -0.345298626984E+03    0.36661E-03   -0.39689E-03  2968   0.671E-01    0.274E+00
DAV:   9    -0.345297912653E+03    0.71433E-03   -0.15685E-03  2432   0.713E-01    0.205E+00
DAV:  10    -0.345297725263E+03    0.18739E-03   -0.92629E-04  2220   0.395E-01    0.153E+00
DAV:  11    -0.345297646104E+03    0.79160E-04   -0.10221E-03  2100   0.323E-01    0.114E+00
DAV:  12    -0.345297638866E+03    0.72377E-05   -0.70073E-04  2040   0.357E-01    0.851E-01
DAV:  13    -0.345297661383E+03   -0.22517E-04   -0.63220E-04  1988   0.267E-01    0.634E-01
DAV:  14    -0.345297700365E+03   -0.38982E-04   -0.56564E-04  1916   0.315E-01
   1 F= -.34529770E+03 E0= -.34529770E+03  d E =-.213745E-53
```

```
* Integrated atomic properties
# Integrable properties 1 to 4
# Id   cp   ncp   Name  Z   mult     Volume            Pop             Lap          electrons
  1    1    1      Li   3   --   2.19215209E+01  2.08724216E+00 -1.82740249E-01  2.08821533E+00
  2    2    2      O    8   --   9.85819998E+01  8.89590701E+00  3.36612779E-01  6.87629689E+00
  3    3    3      O    8   --   1.07828412E+02  8.72221818E+00 -1.65105802E+00  6.77121349E+00
  4    4    4      O    8   --   9.77777496E+01  8.74605817E+00 -4.98195290E+00  6.77633493E+00
  5    5    5      O    8   --   9.81134525E+01  9.06446673E+00  3.16644538E-01  6.90478641E+00
  6    6    6      O    8   --   1.02087746E+02  8.72824237E+00  2.14284240E+00  6.75606716E+00
  7    7    7      O    8   --   9.58527226E+01  8.74839876E+00  9.41359116E-01  6.76821384E+00
  8    8    8      O    8   --   9.38811141E+01  8.84661518E+00  1.58380887E+00  6.85015977E+00
  9    9    9      O    8   --   9.47660656E+01  8.91901293E+00  4.83422930E+00  6.85860522E+00
  10   10   10     O    8   --   1.06848899E+02  8.93854015E+00  1.01604457E-01  6.95204157E+00
  11   11   11     O    8   --   9.72901716E+01  8.92055486E+00 -6.29677814E-01  6.95476130E+00
  12   12   12     O    8   --   9.67296088E+01  8.95878860E+00 -7.42031320E-01  6.96271004E+00
  13   13   13     O    8   --   1.06716623E+02  8.96471545E+00  1.29345598E+00  6.94913880E+00
  14   14   14     O    8   --   9.81140321E+01  8.94057339E+00 -3.07142066E-01  6.98321889E+00
  15   15   15     O    8   --   1.02791229E+02  8.81194982E+00  1.01543906E-01  6.81565934E+00
  16   16   16     O    8   --   9.99451939E+01  8.93599822E+00 -6.24983253E-01  6.91335423E+00
  17   17   17     O    8   --   1.05254032E+02  8.93636110E+00 -7.09909841E-01  6.97924635E+00
  18   18   18     O    8   --   1.07811488E+02  9.05626514E+00  4.95843458E-01  6.97575754E+00
  19   19   19     O    8   --   1.00976328E+02  9.09809694E+00  8.65320590E-01  6.97269670E+00
  20   20   20     O    8   --   9.88171065E+01  8.93538569E+00 -1.40289147E-01  6.97426996E+00
  21   21   21     O    8   --   1.00728873E+02  8.99153994E+00  8.93170950E-01  6.97085671E+00
  22   22   22     O    8   --   1.04538138E+02  8.98749186E+00 -6.67037782E-01  6.97060229E+00
  23   23   23     O    8   --   1.06950515E+02  8.94625245E+00  6.41610505E-01  6.97773739E+00
  24   24   24     O    8   --   1.11549145E+02  8.75924872E+00  3.37245758E-01  6.80436638E+00
  25   25   25     O    8   --   1.00587322E+02  8.87429894E+00 -1.97453844E-01  6.91600826E+00
  26   26   26     Cr   24  --   4.98231245E+01  2.18303170E+01  8.03368550E-01  1.17955885E+01
  27   27   27     Cr   24  --   5.05367720E+01  2.24299539E+01  6.97057023E-01  1.18147064E+01
  28   28   28     Cr   24  --   5.07911706E+01  2.21470790E+01 -1.77372989E+00  1.17981951E+01
  29   29   29     Cr   24  --   4.95582046E+01  2.19362325E+01 -2.37027535E+00  1.17912614E+01
  30   30   30     Cr   24  --   5.00949407E+01  2.35905230E+01 -1.20860281E+00  1.18071343E+01
  31   31   31     Cr   24  --   5.11864787E+01  2.08894561E+01 -8.87408807E-01  1.18051885E+01
  32   32   32     Cu   29  --   6.89058097E+01  2.67638507E+01  1.49844042E-01  9.95640365E+00
  33   33   33     Pa   91  --   9.88090640E+01  8.05318520E+01 -1.38567722E-01  9.75434193E+00
  34   34   34     Pa   91  --   9.90943812E+01  8.20197101E+01  6.77298592E-01  9.75486352E+00
------------------------------------------------------------------------------------------------
  Sum                            3.02525943E+03  5.37953197E+02  2.33901787E-12  2.68000002E+02
```

The error bar is the root of the sum of the squares of the two changes in each element's mean. It covers the settings and the choice between these two functionals, and not the choice of how to divide space. The runs have the same k-points, so it doesn't cover those either.

| Element | First run (e) | Lighter settings (e) | HSE06 (e) | ± |
| --- | --- | --- | --- | --- |
| Li | +0.914 | +0.913 | +0.912 | 0.002 |
| Pa | +3.139 | +3.139 | +3.245 | 0.107 |
| Cr | +2.168 | +2.150 | +2.198 | 0.051 |
| Cu | +1.135 | +1.135 | +1.044 | 0.091 |
| O | -0.889 | -0.884 | -0.901 | 0.018 |

Hirshfeld's rule divides space otherwise. It shares the density at each point among the atoms in proportion to their free, neutral densities, and usually gives smaller charges. Here it was applied to the smooth valence density of the first run.

```
* Integrated atomic properties
# Integrable properties 1 to 4
# Id   cp   ncp   Name  Z   mult     Volume            Pop             Lap          electrons
  1    1    1      Li   3   --   8.12614062E+01  2.86465852E+00  2.58767479E+00  2.85025235E+00
  2    2    2      O    8   --   6.51390678E+01  8.29504305E+00 -1.46151530E+00  6.28560398E+00
  3    3    3      O    8   --   7.35176451E+01  8.24447490E+00 -1.28162209E+00  6.25591068E+00
  4    4    4      O    8   --   6.73152395E+01  8.24413253E+00 -1.28095669E+00  6.25008131E+00
  5    5    5      O    8   --   6.44898991E+01  8.30981480E+00 -1.49297561E+00  6.29027530E+00
  6    6    6      O    8   --   7.10677323E+01  8.23491145E+00 -1.27112413E+00  6.25001000E+00
  7    7    7      O    8   --   6.60690186E+01  8.26074993E+00 -1.29462653E+00  6.23997434E+00
  8    8    8      O    8   --   6.40069556E+01  8.26081667E+00 -1.56294819E+00  6.26493108E+00
  9    9    9      O    8   --   6.41386810E+01  8.26544794E+00 -1.57393836E+00  6.26893621E+00
  10   10   10     O    8   --   6.66665606E+01  8.29797206E+00 -1.74702083E+00  6.29911539E+00
  11   11   11     O    8   --   6.41630061E+01  8.29306917E+00 -1.77448501E+00  6.28927175E+00
  12   12   12     O    8   --   6.43492071E+01  8.30522503E+00 -1.76744784E+00  6.30092354E+00
  13   13   13     O    8   --   6.65329219E+01  8.29943136E+00 -1.74016463E+00  6.29757680E+00
  14   14   14     O    8   --   6.30350944E+01  8.27734095E+00 -1.83365156E+00  6.30364489E+00
  15   15   15     O    8   --   6.76741135E+01  8.29416199E+00 -1.32285546E+00  6.26529460E+00
  16   16   16     O    8   --   6.56387687E+01  8.27003608E+00 -1.66786167E+00  6.28653031E+00
  17   17   17     O    8   --   6.53718773E+01  8.28185074E+00 -1.81771564E+00  6.30048222E+00
  18   18   18     O    8   --   6.77877826E+01  8.29174995E+00 -1.78508278E+00  6.31040413E+00
  19   19   19     O    8   --   6.38362038E+01  8.29725097E+00 -1.81666441E+00  6.30305613E+00
  20   20   20     O    8   --   6.32545889E+01  8.34911456E+00 -1.83391260E+00  6.29573847E+00
  21   21   21     O    8   --   6.37518663E+01  8.31179636E+00 -1.80622781E+00  6.30384859E+00
  22   22   22     O    8   --   6.51740142E+01  8.27427352E+00 -1.80155578E+00  6.29698003E+00
  23   23   23     O    8   --   6.75717266E+01  8.29331169E+00 -1.78667799E+00  6.31323867E+00
  24   24   24     O    8   --   7.35189475E+01  8.26915190E+00 -1.31206881E+00  6.27477868E+00
  25   25   25     O    8   --   6.58167780E+01  8.27825170E+00 -1.67193037E+00  6.28879102E+00
  26   26   26     Cr   24  --   1.27882455E+02  2.34202711E+01  3.05143517E+00  1.32355222E+01
  27   27   27     Cr   24  --   1.27694712E+02  2.29066488E+01  3.12934035E+00  1.32510488E+01
  28   28   28     Cr   24  --   1.36708810E+02  2.25462291E+01  3.14400629E+00  1.32358937E+01
  29   29   29     Cr   24  --   1.28731147E+02  2.23645343E+01  3.14143402E+00  1.32313871E+01
  30   30   30     Cr   24  --   1.28702692E+02  2.27723868E+01  3.16272594E+00  1.32413426E+01
  31   31   31     Cr   24  --   1.38013321E+02  2.24677246E+01  3.17749678E+00  1.32428945E+01
  32   32   32     Cu   29  --   1.04369329E+02  2.75854305E+01  1.58160707E+00  1.05740022E+01
  33   33   33     Pa   91  --   2.30669535E+02  8.64797622E+01  7.87337175E+00  1.21523150E+01
  34   34   34     Pa   91  --   2.31338328E+02  8.68600497E+01  7.85593793E+00  1.21499445E+01
------------------------------------------------------------------------------------------------
  Sum                            3.02525943E+03  5.39067075E+02  2.21127117E-10  2.68000001E+02
```

critic2 took 22.6 s, reading the grids included, with 16 threads (AMD EPYC).

| Element | Valence | Mean N | Hirshfeld charge (e) | Bader charge (e) |
| --- | --- | --- | --- | --- |
| Li | 3 | 2.850 | +0.150 | +0.914 |
| Pa | 13 | 12.151 | +0.849 | +3.139 |
| Cr | 14 | 13.240 | +0.760 | +2.168 |
| Cu | 11 | 10.574 | +0.426 | +1.135 |
| O | 6 | 6.285 | -0.285 | -0.889 |

The nominal charges are oxidation states that were assumed with the composition, and not calculated, so they need not be this structure's. Against them the mean Bader charges are Li +0.91 for +1 (91%), Pa +3.14 for +5 (63%), Cr +2.17 for +6 (36%), Cu +1.13 for +1 (113%) and O -0.89 for -2 (44%).

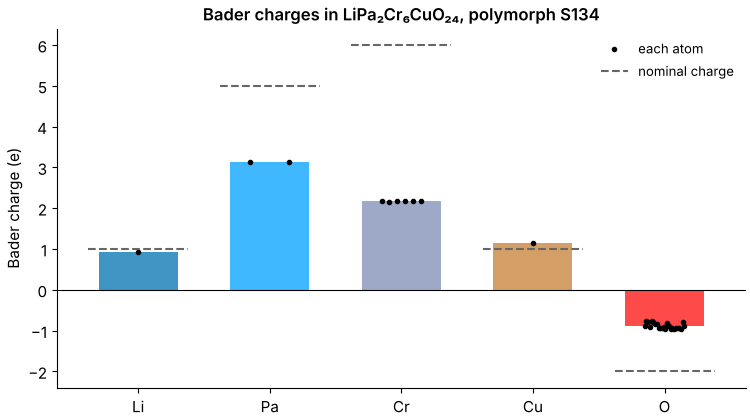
The Bader charge of each atom (dots) and each element's mean (bars), with the assumed nominal charges (dashed).

Neighbours are pairs with no third atom in the sphere that they span, and within 1.2 times either atom's nearest distance, with each distance scaled by the two covalent radii. A contact with under a fifth of the density of the densest one between the same elements is left out, as is one whose line dips twice. Along each pair's straight line the density of all electrons was interpolated, and its least value found. That lies close to the bond critical point of an unbent bond. It is low where closed shells touch, and higher where electrons are shared. Its place divides the distance into two radii.

| Pair | Distance (Å) | In the cell | Least density (e/Å³) | First radius (Å) | Second radius (Å) |
| --- | --- | --- | --- | --- | --- |
| Cr4–O5 | 1.586 | 1 | 1.896 | 0.82 | 0.76 |
| Cr1–O2 | 1.593 | 1 | 1.867 | 0.83 | 0.76 |
| Cr3–O23 | 1.596 | 1 | 1.834 | 0.83 | 0.77 |
| Cr5–O6 | 1.606 | 1 | 1.783 | 0.84 | 0.77 |
| Cr2–O3 | 1.615 | 1 | 1.742 | 0.84 | 0.78 |
| Cr6–O14 | 1.616 | 1 | 1.709 | 0.84 | 0.78 |
| Cr4–O7 | 1.617 | 1 | 1.709 | 0.84 | 0.78 |
| Cr5–O8 | 1.619 | 1 | 1.697 | 0.83 | 0.79 |
| Cr6–O1 | 1.628 | 1 | 1.664 | 0.85 | 0.78 |
| Cr1–O15 | 1.638 | 1 | 1.607 | 0.84 | 0.80 |
| Cr2–O24 | 1.638 | 1 | 1.605 | 0.84 | 0.80 |
| Cr3–O4 | 1.643 | 1 | 1.602 | 0.84 | 0.81 |
| Cr1–O21 | 1.662 | 1 | 1.496 | 0.85 | 0.81 |
| Cr3–O12 | 1.663 | 1 | 1.498 | 0.85 | 0.81 |
| Cr5–O20 | 1.665 | 1 | 1.472 | 0.85 | 0.82 |
| Cr2–O16 | 1.666 | 1 | 1.479 | 0.85 | 0.82 |
| Cr4–O18 | 1.668 | 1 | 1.466 | 0.85 | 0.82 |
| Cr6–O9 | 1.668 | 1 | 1.478 | 0.85 | 0.82 |
| Cr1–O10 | 1.672 | 1 | 1.466 | 0.85 | 0.82 |
| Cr4–O19 | 1.679 | 1 | 1.427 | 0.86 | 0.82 |
| Cr2–O11 | 1.682 | 1 | 1.422 | 0.86 | 0.82 |
| Cr3–O17 | 1.682 | 1 | 1.423 | 0.86 | 0.82 |
| Cr6–O22 | 1.687 | 1 | 1.406 | 0.86 | 0.83 |
| Cr5–O13 | 1.690 | 1 | 1.381 | 0.86 | 0.83 |
| Pa2–O13 | 2.146 | 1 | 0.824 | 1.18 | 0.97 |
| Pa1–O19 | 2.172 | 1 | 0.776 | 1.19 | 0.98 |
| Pa1–O11 | 2.199 | 1 | 0.738 | 1.21 | 0.99 |
| Pa2–O20 | 2.211 | 1 | 0.700 | 1.22 | 0.99 |
| Pa1–O18 | 2.212 | 1 | 0.697 | 1.22 | 1.00 |
| Pa2–O10 | 2.221 | 1 | 0.701 | 1.22 | 1.00 |
| Pa1–O22 | 2.229 | 1 | 0.692 | 1.23 | 1.00 |
| Pa2–O17 | 2.246 | 1 | 0.664 | 1.24 | 1.01 |
| Pa2–O9 | 2.265 | 1 | 0.637 | 1.25 | 1.02 |
| Pa1–O12 | 2.267 | 1 | 0.632 | 1.25 | 1.02 |
| Pa2–O16 | 2.298 | 1 | 0.575 | 1.26 | 1.03 |
| Pa1–O21 | 2.303 | 1 | 0.567 | 1.27 | 1.04 |
| Pa1–O15 | 2.402 | 1 | 0.456 | 1.32 | 1.08 |
| Pa2–O24 | 2.404 | 1 | 0.454 | 1.32 | 1.08 |
| Pa1–O8 | 2.439 | 1 | 0.420 | 1.34 | 1.10 |
| Pa2–O7 | 2.447 | 1 | 0.411 | 1.35 | 1.10 |
| Cu–O14 | 1.936 | 1 | 0.621 | 0.95 | 0.99 |
| Cu–O3 | 1.968 | 1 | 0.586 | 0.96 | 1.00 |
| Cu–O6 | 1.997 | 1 | 0.547 | 1.00 | 1.00 |
| Cu–O4 | 2.033 | 1 | 0.501 | 1.00 | 1.04 |
| Cu–O1 | 2.085 | 1 | 0.435 | 1.04 | 1.04 |
| Li–O23 | 1.984 | 1 | 0.159 | 0.75 | 1.23 |
| Li–O4 | 2.019 | 1 | 0.145 | 0.77 | 1.25 |
| Li–O2 | 2.038 | 1 | 0.136 | 0.77 | 1.26 |
| Li–O5 | 2.088 | 1 | 0.119 | 0.79 | 1.29 |
| Li–O1 | 2.127 | 1 | 0.112 | 0.81 | 1.32 |
| Li–Cu | 2.827 | 1 | 0.066 | 0.93 | 1.89 |

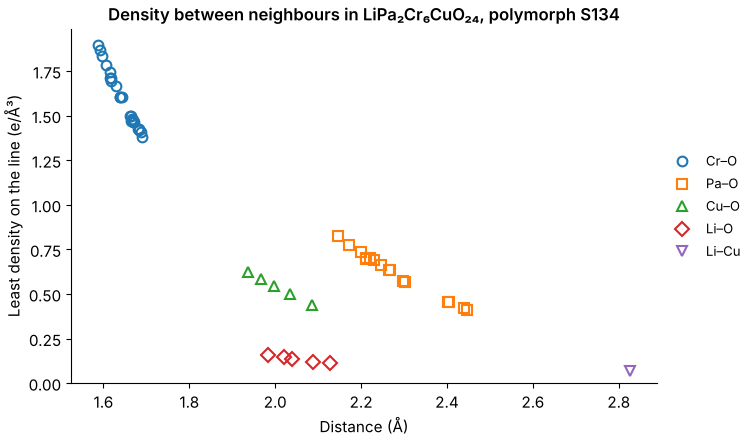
The least electron density on the straight line between each pair of neighbours, against their distance.

This is the density in e/Å³ along the densest contact of each pair of elements, against the share of the way from the first atom to the second.

| Share | Cr–O, 1.59 Å | Pa–O, 2.15 Å | Cu–O, 1.94 Å | Li–O, 1.98 Å | Li–Cu, 2.83 Å |
| --- | --- | --- | --- | --- | --- |
| 0.15 | 27.8 | 57.8 | 39.3 | 3.87 | 1.13 |
| 0.20 | 16.1 | 25.6 | 20.2 | 1.47 | 0.319 |
| 0.25 | 11.9 | 10.2 | 9.02 | 0.597 | 0.114 |
| 0.30 | 7.87 | 4.7 | 3.96 | 0.276 | 0.0698 |
| 0.35 | 4.9 | 2.73 | 1.86 | 0.171 | 0.0663 |
| 0.40 | 3.13 | 1.78 | 1.01 | 0.164 | 0.0739 |
| 0.45 | 2.25 | 1.22 | 0.693 | 0.211 | 0.0861 |
| 0.50 | 1.92 | 0.924 | 0.621 | 0.308 | 0.104 |
| 0.55 | 1.96 | 0.824 | 0.707 | 0.47 | 0.134 |
| 0.60 | 2.27 | 0.904 | 0.953 | 0.743 | 0.187 |
| 0.65 | 2.85 | 1.2 | 1.4 | 1.2 | 0.31 |
| 0.70 | 3.7 | 1.76 | 2.12 | 1.93 | 0.623 |
| 0.75 | 4.82 | 2.71 | 3.22 | 3.06 | 1.54 |
| 0.80 | 6.15 | 4.17 | 4.74 | 4.67 | 4.6 |
| 0.85 | 8.54 | 6.09 | 6.65 | 6.67 | 15.1 |

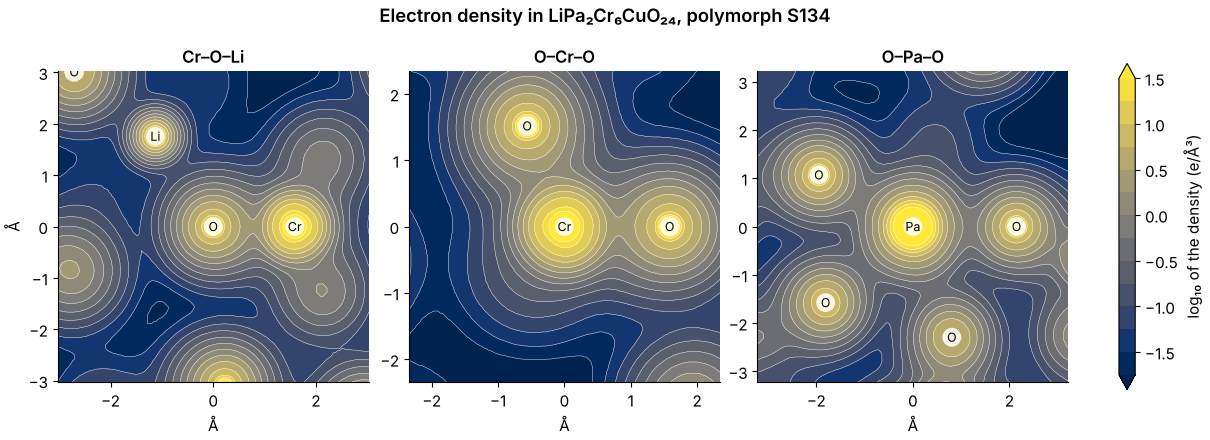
The density of all electrons in planes through Cr–O–Li, O–Cr–O and O–Pa–O, with contours a quarter of a decade apart. Atoms within 0.35 Å of a plane are labelled.

The electron localisation function, ELF, is near 1 where electrons pair, 0.5 in a uniform gas, and near 0 between closed shells. It was found from the smooth valence orbitals on a grid of 36×54×60 points, so it is only qualitative near a nucleus, and means nothing inside the cores. These are its values along the same lines.

| Share | Cr–O | Pa–O | Cu–O | Li–O | Li–Cu |
| --- | --- | --- | --- | --- | --- |
| 0.25 | 0.67 | 0.80 | 0.05 | 0.55 | 0.00 |
| 0.30 | 0.65 | 0.81 | 0.10 | 0.09 | 0.02 |
| 0.35 | 0.55 | 0.78 | 0.14 | 0.00 | 0.02 |
| 0.40 | 0.42 | 0.69 | 0.13 | 0.03 | 0.03 |
| 0.45 | 0.33 | 0.52 | 0.12 | 0.21 | 0.05 |
| 0.50 | 0.35 | 0.36 | 0.17 | 0.55 | 0.06 |
| 0.55 | 0.48 | 0.32 | 0.38 | 0.77 | 0.07 |
| 0.60 | 0.64 | 0.43 | 0.65 | 0.84 | 0.09 |
| 0.65 | 0.75 | 0.64 | 0.81 | 0.87 | 0.11 |
| 0.70 | 0.76 | 0.79 | 0.84 | 0.87 | 0.16 |
| 0.75 | 0.71 | 0.82 | 0.83 | 0.86 | 0.18 |

| Pair | Mean ELF where the density is least |
| --- | --- |
| Cr–O | 0.34 |
| Pa–O | 0.26 |
| Cu–O | 0.16 |
| Li–O | 0.01 |
| Li–Cu | 0.02 |

Its maxima above 0.6 that lie over 0.45 Å from every nucleus mark bonding pairs, lone pairs, or the closed outer shell of an anion or a cation. One this close to a heavy atom can lie inside its core. In a void with almost no density the function is unreliable. Those over 0.5 Å beyond the nearest atom's covalent radius aren't listed. This is the highest beside each site.

| Nearest site | ELF | Fractional position | Distance (Å) | Next nearest | Its distance (Å) |
| --- | --- | --- | --- | --- | --- |
| Pa1 | 0.88 | 0.167 0.407 0.383 | 0.83 | O11 | 1.88 |
| Pa2 | 0.88 | 0.917 0.611 0.633 | 0.71 | O16 | 1.88 |
| O6 | 0.87 | 0.333 0.093 0.817 | 0.59 | Cr5 | 2.07 |
| O23 | 0.87 | 0.611 0.185 0.967 | 0.64 | Li | 1.35 |
| O4 | 0.87 | 0.000 0.167 0.983 | 0.64 | Li | 1.44 |
| O5 | 0.87 | 0.750 0.907 0.200 | 0.60 | Cr4 | 2.07 |
| O3 | 0.87 | 0.306 0.944 0.250 | 0.57 | Cr2 | 2.02 |
| O1 | 0.87 | 0.944 0.907 0.000 | 0.60 | Li | 1.54 |
| O2 | 0.87 | 0.806 0.074 0.817 | 0.62 | Li | 1.52 |
| O10 | 0.86 | 0.722 0.426 0.783 | 0.60 | Cr1 | 2.09 |
| O17 | 0.86 | 0.250 0.481 0.750 | 0.60 | Cr3 | 2.02 |
| O7 | 0.86 | 0.833 0.981 0.517 | 0.58 | Cr4 | 1.82 |
| O8 | 0.86 | 0.250 0.037 0.483 | 0.60 | Cr5 | 1.91 |
| O19 | 0.86 | 0.972 0.222 0.200 | 0.61 | Cr4 | 1.99 |
| O11 | 0.86 | 0.389 0.574 0.233 | 0.59 | Cr2 | 2.08 |
| O22 | 0.86 | 0.833 0.537 0.267 | 0.60 | Cr6 | 2.02 |
| O15 | 0.86 | 0.417 0.259 0.583 | 0.60 | Cr1 | 1.92 |
| O9 | 0.86 | 0.750 0.574 0.917 | 0.60 | Cr6 | 1.94 |
| O13 | 0.86 | 0.083 0.796 0.800 | 0.56 | Cr5 | 1.98 |
| O24 | 0.86 | 0.667 0.741 0.433 | 0.59 | Cr2 | 1.97 |
| O12 | 0.86 | 0.306 0.444 0.100 | 0.60 | Cr3 | 2.04 |
| O14 | 0.86 | 0.500 0.704 0.067 | 0.63 | Cr6 | 1.83 |
| O21 | 0.85 | 0.889 0.407 0.467 | 0.61 | Cr1 | 1.90 |
| O18 | 0.85 | 0.444 0.185 0.267 | 0.59 | Cr4 | 1.95 |
| O16 | 0.85 | 0.167 0.611 0.550 | 0.58 | Cr2 | 1.98 |
| O20 | 0.85 | 0.639 0.796 0.750 | 0.60 | Pa2 | 2.02 |
| Cr4 | 0.78 | 0.750 0.111 0.267 | 0.48 | O5 | 1.52 |
| Cr1 | 0.78 | 0.667 0.296 0.667 | 0.48 | O10 | 1.53 |
| Cr2 | 0.77 | 0.417 0.704 0.350 | 0.49 | O24 | 1.49 |
| Cr3 | 0.77 | 0.278 0.296 0.917 | 0.50 | O23 | 1.48 |
| Cr6 | 0.77 | 0.806 0.722 0.083 | 0.48 | O14 | 1.48 |

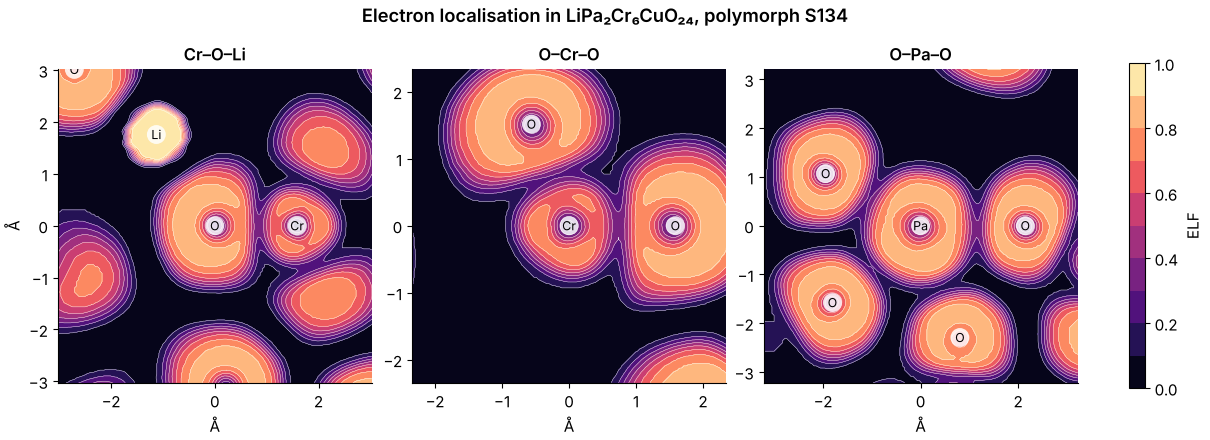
The electron localisation function of the valence electrons in planes through Cr–O–Li, O–Cr–O and O–Pa–O. Atoms within 0.35 Å of a plane are labelled, and values inside their cores mean nothing. Any specks or ragged edges where the density is low are numerical noise.

VASP averages an electron's electrostatic energy in the smooth density over a small sphere round each nucleus. Between atoms of one element, a lower energy tends to bind the core electrons more tightly. It isn't a core level, which also feels exchange and correlation, and the true shape of the atom's own shells inside its sphere. So calculated core levels can split by more or less. These are VASP's values in eV, with the atoms in order of atomic number.

```
 average (electrostatic) potential at core
       1 -40.8045       2-121.2459       3-121.3986       4-121.5786       5-121.2685
       6-121.4710       7-121.6238       8-121.4582       9-121.4356      10-121.1051
      11-121.4417      12-121.3771      13-121.1398      14-121.3985      15-121.3955
      16-121.3635      17-121.4224      18-121.0766      19-121.3964      20-121.4412
      21-121.3947      22-121.4414      23-121.0641      24-121.1854      25-121.3590
      26-103.1172      27-102.9532      28-102.8144      29-103.0762      30-102.9175
      31-102.7459      32 -60.7176      33-100.2399      34-100.2387
```

| Site | Energy at the core (eV) | Below the element's mean (eV) | Madelung potential of the Bader charges (V) | Of the nominal charges (V) |
| --- | --- | --- | --- | --- |
| Li | -40.804 | 0.00 | -12.15 | -24.25 |
| Pa1 | -100.240 | 0.00 | -27.13 | -46.15 |
| Pa2 | -100.239 | 0.00 | -27.15 | -46.11 |
| Cr1 | -103.117 | +0.18 | -24.61 | -62.11 |
| Cr2 | -102.953 | +0.02 | -24.39 | -61.88 |
| Cr3 | -102.814 | -0.12 | -25.48 | -65.64 |
| Cr4 | -103.076 | +0.14 | -24.95 | -64.08 |
| Cr5 | -102.918 | -0.02 | -24.82 | -63.77 |
| Cr6 | -102.746 | -0.19 | -25.46 | -65.66 |
| Cu | -60.718 | 0.00 | -14.21 | -25.50 |
| O1 | -121.246 | -0.11 | +11.21 | +22.57 |
| O2 | -121.399 | +0.05 | +10.19 | +26.21 |
| O3 | -121.579 | +0.23 | +10.50 | +25.21 |
| O4 | -121.269 | -0.08 | +11.63 | +22.44 |
| O5 | -121.471 | +0.12 | +10.03 | +24.84 |
| O6 | -121.624 | +0.27 | +10.36 | +24.32 |
| O7 | -121.458 | +0.10 | +11.87 | +30.58 |
| O8 | -121.436 | +0.08 | +11.96 | +30.73 |
| O9 | -121.105 | -0.25 | +12.27 | +28.72 |
| O10 | -121.442 | +0.09 | +13.19 | +30.48 |
| O11 | -121.377 | +0.02 | +13.24 | +30.34 |
| O12 | -121.140 | -0.21 | +12.33 | +28.81 |
| O13 | -121.398 | +0.05 | +13.43 | +29.41 |
| O14 | -121.395 | +0.04 | +10.61 | +24.26 |
| O15 | -121.364 | +0.01 | +12.82 | +31.99 |
| O16 | -121.422 | +0.07 | +13.70 | +31.92 |
| O17 | -121.077 | -0.28 | +12.80 | +29.50 |
| O18 | -121.396 | +0.04 | +13.59 | +30.70 |
| O19 | -121.441 | +0.09 | +13.35 | +29.32 |
| O20 | -121.395 | +0.04 | +13.51 | +30.79 |
| O21 | -121.441 | +0.09 | +13.65 | +31.82 |
| O22 | -121.064 | -0.29 | +12.80 | +29.38 |
| O23 | -121.185 | -0.17 | +10.28 | +25.15 |
| O24 | -121.359 | +0.01 | +12.80 | +31.99 |

The Madelung potentials are Ewald sums over point charges at the other nuclei. A higher one binds electrons more tightly, but it leaves out the atom's own charge and the shapes of its neighbours, so it need not follow small shifts. Their energy, E = ½ Σ qV, is -11.53 eV per atom with the Bader charges and -61.37 with the nominal ones.
